# The orderings of Au5I4Cl on framework F1

The nominal charges in Au5I4Cl are Au +1, I -1 and Cl -1. This lists ways in which its elements can be arranged on one framework, each relaxed, atoms and cell together. These energies come from a learned interatomic potential, not from DFT, and are for static structures at zero pressure.

Framework F1 was taken from state S1. In its cell of 40 atoms, Cl and I share sites, which gives 4845 arrangements. With the shared sites taken as alike it has space group P42/ncm, and 10 symmetry operations map the cell on itself. Symmetry leaves 507 distinct ones, and all were relaxed.

The mean cell, in Å and degrees: a 9.512, b 9.506, c 14.029, α 74.3, β 82.2, γ 90.0
Its other atoms, in fractional coordinates:
Au 0.599 0.949 0.750
Au 0.899 0.049 0.749
Au 0.901 0.049 0.250
Au 0.801 0.349 0.251
Au 0.799 0.348 0.750
Au 0.100 0.448 0.749
Au 0.099 0.448 0.251
Au 0.000 0.749 0.249
Au 0.999 0.749 0.749
Au 0.299 0.849 0.750
Au 0.300 0.849 0.250
Au 0.199 0.149 0.250
Au 0.199 0.149 0.749
Au 0.499 0.249 0.749
Au 0.499 0.248 0.251
Au 0.400 0.548 0.250
Au 0.399 0.550 0.749
Au 0.699 0.649 0.750
Au 0.700 0.649 0.250
Au 0.600 0.949 0.250
The shared sites:
1 0.980 0.960 0.596
2 0.081 0.159 0.097
3 0.720 0.938 0.404
4 0.619 0.738 0.905
5 0.180 0.360 0.595
6 0.279 0.559 0.097
7 0.920 0.338 0.403
8 0.819 0.136 0.903
9 0.379 0.761 0.595
10 0.481 0.960 0.097
11 0.120 0.737 0.402
12 0.018 0.536 0.904
13 0.580 0.160 0.596
14 0.681 0.360 0.097
15 0.318 0.137 0.403
16 0.218 0.937 0.905
17 0.780 0.560 0.596
18 0.880 0.761 0.097
19 0.519 0.536 0.404
20 0.419 0.338 0.904

Each line gives the elements on the shared sites in that order, the space group before relaxing if it isn't P1, the number of arrangements that symmetry makes the same as this one, the relaxed volume in Å³/atom, and the energy in meV per atom above the lowest state of Au5I4Cl that the search found. These are the 100 lowest of the 507, in no order.

I I I I I I I Cl I Cl I I I Cl I I I I Cl I, ×10, 30.16, +1.6
I I I I I I I I I Cl I Cl I I Cl I Cl I I I, P-1, ×5, 30.23, +1.7
I I I I I Cl I I I I I Cl Cl I Cl I I I I I, ×5, 30.23, +1.5
I I I I Cl I I Cl I Cl I I I I I I I I Cl I, P-1, ×5, 30.16, +0.9
Cl I Cl I I I I I I I I I I I I Cl I Cl I I, ×10, 30.16, +1.1
I I I I Cl Cl I Cl I I I I I I I I I I I Cl, ×10, 30.14, +1.5
I Cl I I Cl I I I I I Cl Cl I I I I I I I I, P-1, ×5, 30.22, +1.7
I I I I I Cl I I I I I I Cl I Cl Cl I I I I, ×10, 30.16, +1.1
I I I I I I I I Cl Cl I Cl I I Cl I I I I I, ×10, 30.17, +1.3
I I I I I I I I Cl Cl I I I I Cl I I I Cl I, ×10, 30.12, +1.3
I Cl I I I I Cl I I Cl I I I I I I I Cl I I, ×10, 30.08, +1.2
Cl I I I I I I I I I I I Cl I I Cl I I Cl I, ×10, 30.16, +1.5
I I I I I I I Cl I I Cl I I Cl I I I I Cl I, ×10, 30.17, +1.4
I Cl I I I I I Cl I I Cl I I I I I I I I Cl, ×10, 30.19, +1.6
I I I I I Cl I I Cl I I Cl I Cl I I I I I I, ×10, 30.12, +1.2
I I I Cl Cl I I I I I I I I I Cl I I I I Cl, ×10, 30.16, +1.4
I Cl I I I Cl I I I I Cl Cl I I I I I I I I, ×10, 30.15, +1.7
Cl I I I I I I I I Cl I I I I I Cl I Cl I I, ×10, 30.14, +1.4
I I I I I I Cl I I I I I I I Cl I Cl I I Cl, ×10, 30.16, +1.6
I I I I I I Cl I I I I I Cl I Cl I I Cl I I, ×10, 30.17, +1.0
Cl I Cl I I I I I I I I Cl I I I I I Cl I I, ×10, 30.23, +1.7
I I Cl I I Cl I I I I I I I I Cl I I Cl I I, ×5, 30.11, +1.1
I I I I I I I Cl Cl I I Cl Cl I I I I I I I, P-1, ×5, 30.11, +1.1
I I I I I I I Cl Cl Cl I I I I I I I I Cl I, ×10, 30.20, +1.4
Cl I I I I I I I I I I I I I I Cl Cl Cl I I, ×10, 30.17, +1.7
I I I Cl I I I I Cl I Cl Cl I I I I I I I I, ×10, 30.13, +1.4
I Cl I I Cl I Cl I I I I I I I I I I Cl I I, ×10, 30.15, +1.5
I I I I Cl I I I Cl I I Cl I I Cl I I I I I, ×10, 30.24, +1.4
I Cl I I I Cl I I I I I I I I I Cl Cl I I I, ×10, 30.19, +1.4
I I I I I Cl Cl I I I I I I I I I Cl I I Cl, P-1, ×5, 30.28, +1.7
Cl Cl I I I I Cl I I Cl I I I I I I I I I I, ×10, 30.17, +1.5
I Cl I I I I Cl I I I I I I I I I Cl Cl I I, ×10, 30.15, +1.5
Cl I I Cl Cl Cl I I I I I I I I I I I I I I, ×10, 30.17, +1.6
I I I I I I I Cl Cl I I Cl I Cl I I I I I I, ×10, 30.19, +1.6
I I I I I I I Cl Cl I I I I Cl I I I I Cl I, P-1, ×5, 30.16, +0.9
I I I Cl I I I I I Cl I I I I Cl I I I I Cl, ×10, 30.12, +1.2
I Cl I I I I I Cl I I I I Cl I I Cl I I I I, ×10, 30.17, +1.7
I Cl I I I I I Cl I I Cl I I I I I I I Cl I, ×10, 30.18, +1.3
I I I I Cl I I Cl Cl I I Cl I I I I I I I I, P-1, ×5, 30.18, +1.4
I I I I I I Cl I Cl Cl I I I I I I I Cl I I, ×10, 30.17, +1.6
I I I I I I I Cl I Cl I I Cl I I I I I Cl I, ×10, 30.15, +1.0
Cl I I I I I I I I Cl I I I I I I I I Cl Cl, ×10, 30.19, +1.4
I I I I Cl I I Cl I I I I I I Cl I I I I Cl, ×10, 30.16, +1.5
I I Cl Cl I Cl I I I I I I I I I I I Cl I I, ×10, 30.15, +1.1
I Cl I I I I I Cl I I I Cl Cl I I I I I I I, ×10, 30.21, +1.7
I I Cl Cl I I I I I I I I I Cl I I I I Cl I, ×10, 30.13, +1.5
Cl I I Cl Cl I I I Cl I I I I I I I I I I I, ×10, 30.09, +1.2
I I I I I I Cl I I Cl I I I I I Cl Cl I I I, ×10, 30.25, +1.5
I I Cl I I I Cl I I I I Cl I I I I Cl I I I, ×10, 30.16, +1.5
I I I I I Cl I I I I I Cl I I Cl I Cl I I I, ×10, 30.19, +1.3
I I I I I I I I I I I Cl I Cl I I I I Cl Cl, ×10, 30.18, +1.7
I I I I Cl I I Cl Cl I I I I I Cl I I I I I, ×10, 30.18, +0.8
I I I I I Cl Cl I I I I I Cl I Cl I I I I I, ×10, 30.22, +1.7
I Cl I I Cl I Cl I I Cl I I I I I I I I I I, ×10, 30.15, +1.4
I I I I I I I I I Cl I Cl Cl I I Cl I I I I, ×10, 30.14, +1.5
I I I I I I Cl I I Cl I I I I I I I Cl I Cl, ×10, 30.17, +1.6
Cl I I I I Cl I I I I I I Cl I I Cl I I I I, ×10, 30.17, +1.5
I I I I I I I I Cl I I Cl I Cl I I I I Cl I, ×10, 30.17, +1.0
I Cl I I I I I I I I Cl Cl I I I I I I Cl I, ×10, 30.17, +1.5
I I I I I I I I I I I I I I Cl Cl Cl I I Cl, ×10, 30.16, +1.6
I I I I I I I I I I I I I Cl I Cl Cl I Cl I, ×10, 30.21, +1.6
I I Cl I I Cl I I I I I I I Cl Cl I I I I I, P-1, ×5, 30.19, +1.6
I I I I I I I I I I I I Cl I Cl Cl I Cl I I, ×10, 30.19, +1.2
I Cl I I I I I I I I I I Cl I I Cl I I Cl I, ×10, 30.21, +1.3
I Cl I I I I I Cl I Cl I I I I Cl I I I I I, ×10, 30.23, +1.7
I I Cl I I I I I I I I I Cl I I Cl I I Cl I, ×10, 30.19, +1.6
I I Cl I I I I I I I I Cl Cl I I Cl I I I I, ×10, 30.17, +1.1
Cl I Cl Cl I I I I I I I I I I I I I Cl I I, P-1, ×5, 30.13, +1.0
I Cl I I I I I Cl I I I I Cl I Cl I I I I I, P-1, ×5, 30.24, +1.6
Cl I Cl I I Cl I I I I I I I I I Cl I I I I, ×10, 30.20, +1.2
I I Cl Cl I I I Cl I I I I I Cl I I I I I I, ×10, 30.14, +1.3
I Cl I I I I I I I I I Cl Cl I I I I I Cl I, ×5, 30.24, +1.4
I I I Cl I I I I Cl Cl I I I I Cl I I I I I, ×10, 30.15, +1.0
I I I I I I Cl Cl Cl I I I Cl I I I I I I I, ×10, 30.16, +1.7
I I I Cl I Cl I I I I Cl I I I Cl I I I I I, ×10, 30.16, +1.3
I I I Cl Cl I I Cl I I Cl I I I I I I I I I, ×10, 30.20, +1.5
I I Cl I I Cl I I I I I I I I I Cl I I I Cl, ×10, 30.25, +1.6
I I I I Cl I I Cl I I I I I I I I I I Cl Cl, ×10, 30.13, +1.3
I I Cl Cl I I I I I I I I I I I I I Cl I Cl, ×10, 30.16, +1.6
Cl Cl I I I I I I I I Cl I I I I Cl I I I I, ×5, 30.16, +1.3
Cl I I I I I I I I I I I Cl I Cl I I Cl I I, ×10, 30.19, +1.6
I I Cl I I I I I I I I Cl I Cl I Cl I I I I, ×10, 30.17, +1.6
I Cl I Cl Cl I I I Cl I I I I I I I I I I I, ×10, 30.18, +1.6
I I I I I I I I I I I Cl I I Cl I Cl Cl I I, ×10, 30.21, +1.7
I I I I I Cl I Cl I Cl I I I I Cl I I I I I, ×10, 30.16, +1.5
Cl I I I I I I I I Cl I I I I Cl I I Cl I I, ×10, 30.19, +1.6
I Cl I I Cl I I Cl I I I I I I Cl I I I I I, ×10, 30.23, +1.6
I I I Cl I I I I Cl I I I I Cl Cl I I I I I, P-1, ×5, 30.23, +1.5
I I I Cl Cl I I I Cl I I I I I Cl I I I I I, ×10, 30.17, +0.8
I I Cl I I I I I I I I Cl I I I Cl Cl I I I, ×10, 30.17, +1.2
I I Cl I I Cl I I I I I Cl I I I I I Cl I I, ×10, 30.18, +1.6
I I I I I I I I I Cl I I I Cl I Cl I I Cl I, ×10, 30.16, +1.5
Cl I I I I Cl I I I I I I I Cl I Cl I I I I, ×10, 30.18, +1.6
I I Cl Cl I Cl I I Cl I I I I I I I I I I I, P-1, ×5, 30.18, +1.4
I I I I I I I Cl Cl Cl I I I I Cl I I I I I, ×10, 30.20, +1.5
Cl I I Cl Cl I I I I I I I I I I I I Cl I I, ×10, 30.17, +1.4
I I I I I I I I Cl Cl I Cl I I I I I I Cl I, ×10, 30.17, +1.3
I Cl I I I I I I I I Cl I I I I I I I Cl Cl, ×10, 30.16, +1.4
I I I I Cl Cl I I I I I I I I I Cl I I I Cl, ×10, 30.23, +1.7
Cl I I I I I I I I I I I Cl I Cl Cl I I I I, ×10, 30.12, +1.3

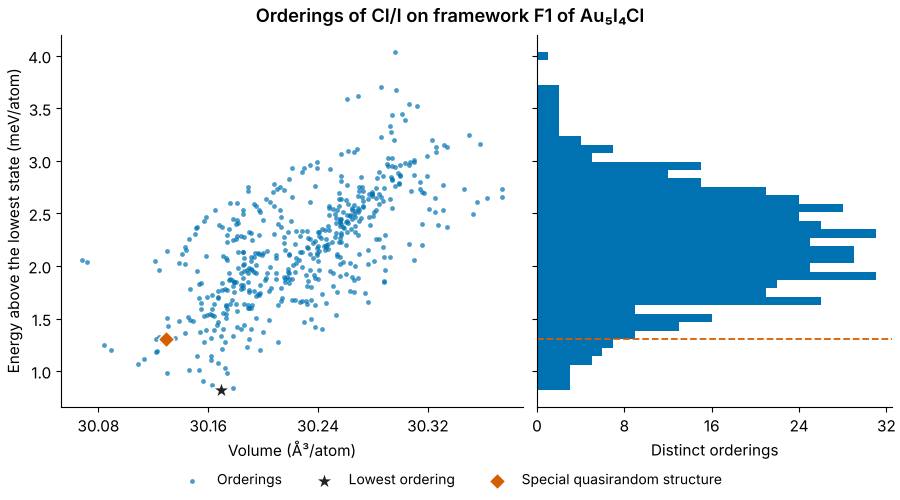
The 507 distinct orderings of Cl/I in the 40-atom cell of framework F1 lie from +0.8 to +4.0 meV/atom once relaxed. The special quasirandom structure lies at +1.3. The mean over all arrangements is +2.2.
